# Permittivity and Born charges: Mn2NiHgO6, polymorph S2

The nominal charges in Mn2NiHgO6 are Mn +4, Ni +2, Hg +2 and O -2.

## The electrons' response

A steady field polarises the electrons while the nuclei stay where they are. Density-functional perturbation theory gives that response, local fields included, here in HSE06 in our DFT code, starting from a mesh of 6×6×2 k-points. The cell is the one that was relaxed for the vibrations, in r²SCAN+rVV10 with a Hubbard U of 5.79 eV on Mn and 5.65 eV on Ni, and the axes are its Cartesian ones. The gap in this run is 2.36 eV.

It printed the following, with the sites numbered from 0 in the order O1, O2, O3, O4, O5, O6, O7, O8, O9, O10, O11, O12, O13, O14, O15, O16, O17, O18, O19, O20, O21, O22, O23, O24, Mn1, Mn2, Mn3, Mn4, Mn5, Mn6, Mn7, Mn8, Ni1, Ni2, Ni3, Ni4, Hg1, Hg2, Hg3, Hg4.

```
  ε∞ (high-frequency dielectric tensor):
        7.539517     0.000000     0.000000
        0.000000     7.538087     0.000501
        0.000000     0.000501     6.616046
  Born effective charges Z* (e; rows j = field, columns β = displacement):
    site 0:
        -2.71269    0.52235    0.24108
         0.58637   -1.96060    0.75951
         0.01245    0.76609   -1.95569
    site 1:
        -1.66850   -0.01649    0.77828
        -0.08054   -3.00475   -0.17095
         0.66967   -0.37226   -1.95569
    site 2:
        -2.71269   -0.52235   -0.24108
        -0.58637   -1.96060    0.75951
        -0.01245    0.76609   -1.95569
    site 3:
        -1.66850    0.01649   -0.77828
         0.08054   -3.00475   -0.17095
        -0.66967   -0.37226   -1.95569
    site 4:
        -2.71269    0.52235    0.24108
         0.58637   -1.96060    0.75951
         0.01245    0.76609   -1.95569
    site 5:
        -2.62868    0.63488   -0.53719
         0.57084   -2.04457   -0.58854
        -0.65721   -0.39381   -1.95568
    site 6:
        -1.84567   -0.07836    1.12667
        -0.09846   -3.31125   -0.10850
         0.68440   -0.27511   -2.05549
    site 7:
        -1.84567    0.07836   -1.12667
         0.09846   -3.31125   -0.10850
        -0.68440   -0.27511   -2.05549
    site 8:
        -2.86829   -0.68887    0.65730
        -0.66877   -2.28863   -0.92149
         0.58045   -0.45514   -2.05549
    site 9:
        -3.02142   -0.58036   -0.46938
        -0.60047   -2.13551    1.02999
        -0.10394    0.73027   -2.05550
    site 10:
        -2.86829    0.68887   -0.65730
         0.66877   -2.28863   -0.92149
        -0.58045   -0.45514   -2.05549
    site 11:
        -3.02142    0.58036    0.46938
         0.60047   -2.13551    1.02999
         0.10394    0.73027   -2.05550
    site 12:
        -1.66850   -0.01649    0.77828
        -0.08054   -3.00475   -0.17095
         0.66967   -0.37226   -1.95569
    site 13:
        -2.62868   -0.63488    0.53719
        -0.57084   -2.04457   -0.58854
         0.65721   -0.39381   -1.95568
    site 14:
        -1.66850    0.01649   -0.77828
         0.08054   -3.00475   -0.17095
        -0.66967   -0.37226   -1.95569
    site 15:
        -2.71269   -0.52235   -0.24108
        -0.58637   -1.96060    0.75951
        -0.01245    0.76609   -1.95569
    site 16:
        -2.62868    0.63488   -0.53719
         0.57084   -2.04457   -0.58854
        -0.65721   -0.39381   -1.95568
    site 17:
        -2.62868   -0.63488    0.53719
        -0.57084   -2.04457   -0.58854
         0.65721   -0.39381   -1.95568
    site 18:
        -1.84567    0.07836   -1.12667
         0.09846   -3.31125   -0.10850
        -0.68440   -0.27511   -2.05549
    site 19:
        -1.84567   -0.07836    1.12667
        -0.09846   -3.31125   -0.10850
         0.68440   -0.27511   -2.05549
    site 20:
        -3.02142   -0.58036   -0.46938
        -0.60047   -2.13551    1.02999
        -0.10394    0.73027   -2.05550
    site 21:
        -2.86829   -0.68887    0.65730
        -0.66877   -2.28863   -0.92149
         0.58045   -0.45514   -2.05549
    site 22:
        -3.02142    0.58036    0.46938
         0.60047   -2.13551    1.02999
         0.10394    0.73027   -2.05550
    site 23:
        -2.86829    0.68887   -0.65730
         0.66877   -2.28863   -0.92149
        -0.58045   -0.45514   -2.05549
    site 24:
         4.83898   -0.61711    0.00000
         0.61706    4.83900   -0.00002
         0.00001   -0.00001    2.75510
    site 25:
         4.83898    0.61711   -0.00000
        -0.61706    4.83900   -0.00002
        -0.00001   -0.00001    2.75510
    site 26:
         4.91728   -0.18842   -0.00000
         0.18843    4.91732   -0.00001
        -0.00002   -0.00001    2.72783
    site 27:
         4.91728    0.18842    0.00000
        -0.18843    4.91732   -0.00001
         0.00002   -0.00001    2.72783
    site 28:
         4.83898    0.61711   -0.00000
        -0.61706    4.83900   -0.00002
        -0.00001   -0.00001    2.75510
    site 29:
         4.83898   -0.61711    0.00000
         0.61706    4.83900   -0.00002
         0.00001   -0.00001    2.75510
    site 30:
         4.91728    0.18842    0.00000
        -0.18843    4.91732   -0.00001
         0.00002   -0.00001    2.72783
    site 31:
         4.91728   -0.18842   -0.00000
         0.18843    4.91732   -0.00001
        -0.00002   -0.00001    2.72783
    site 32:
         2.17626    0.25693   -0.00000
        -0.25693    2.17626   -0.00001
        -0.00000   -0.00000    3.00867
    site 33:
         2.17626   -0.25693    0.00000
         0.25693    2.17626   -0.00001
         0.00000   -0.00000    3.00867
    site 34:
         2.17626   -0.25693    0.00000
         0.25693    2.17626   -0.00001
         0.00000   -0.00000    3.00867
    site 35:
         2.17626    0.25693   -0.00000
        -0.25693    2.17626   -0.00001
        -0.00000   -0.00000    3.00867
    site 36:
         2.81273   -0.07720   -0.00000
         0.07720    2.81274    0.00002
         0.00000   -0.00001    3.54193
    site 37:
         2.81273    0.07720    0.00000
        -0.07720    2.81274    0.00002
        -0.00000   -0.00001    3.54193
    site 38:
         2.81273    0.07720    0.00000
        -0.07720    2.81274    0.00002
        -0.00000   -0.00001    3.54193
    site 39:
         2.81273   -0.07720   -0.00000
         0.07720    2.81274    0.00002
         0.00000   -0.00001    3.54193
  Z* charge neutrality: 6.504e-5 e pre-enforcement
```

The electronic permittivity ε∞, averaged over the crystal's symmetry, is:

```
7.5388  0.0000  0.0000
0.0000  7.5388  0.0000
0.0000  0.0000  6.6160
```

The principal values of the electronic permittivity ε∞ are 6.616, 7.539 and 7.539, with a mean of 7.231. Their square roots, 2.572, 2.746 and 2.746, are the refractive indices well below the gap and above the vibrations.

The log of the vibrations tells of the spins and the U.

With spin, this code has no perturbation theory for an electric field in r²SCAN, so that is in the hybrid HSE06, without a U, on the same structure and in the same spin order.

## Born charges

A Born charge Z*(αβ) is the dipole along α that appears for each Å that the atom moves along β, which is also the force along β in a field along α. The charges have to sum to zero over the cell. Our DFT code's raw ones missed that by 6.5e-05 e, which it took off itself. The printed tensors come to the following in e, for one atom of each site:

| Site | Atoms | Mean | Principal values of the symmetric part |
| --- | --- | --- | --- |
| O1 | 12 | -2.210 | -3.09 -2.49 -1.05 |
| O7 | 12 | -2.404 | -3.34 -2.85 -1.02 |
| Mn1 | 4 | 4.144 | 2.76 4.84 4.84 |
| Mn3 | 4 | 4.187 | 2.73 4.92 4.92 |
| Ni1 | 4 | 2.454 | 2.18 2.18 3.01 |
| Hg1 | 4 | 3.056 | 2.81 2.81 3.54 |

The mean Born charges are -2.31 on O (nominally -2), +4.17 on Mn (nominally +4), +2.45 on Ni (nominally +2) and +3.06 on Hg (nominally +2). A Born charge differs from the ion's own charge because electrons shift along the bonds as their lengths change. The nominal charges are only those assumed for the formula, and needn't be the ions' own.

## The lattice's part

In a slow field the ions move too, along the modes that were calculated for the vibrations at Γ. A mode with the mass-weighted eigenvector e has the dipole p(α) = Σ Z*(αβ) e(β)/√m, summed over the atoms, and adds 4π(e²/4πε₀) p(α) p(β)/(V ω²) to the permittivity, where e²/4πε₀ = 14.400 eV Å.

For the mode that adds most, at 498 cm⁻¹ (Eu), |p|² is 20.58352 e²/amu, summed over its partners, ω² is 0.91056 eV/Å²/amu and V is 437.11 Å³. So it adds 4π × 14.400 × 20.58352/(437.11 × 0.91056) = 9.358 to the trace, or 3.119 to the mean. All the real modes that carry a dipole follow.

| cm⁻¹ | Symmetry | Dipole p (e/√amu) | Δε xx | yy | zz | yz | xz | xy | Mean |
| --- | --- | --- | --- | --- | --- | --- | --- | --- | --- |
| 27.3 | Eu | 0.0168 0.0086 0.0000; 0.0086 -0.0168 0.0000 | 0.054 | 0.054 | 0.000 | 0.000 | 0.000 | 0.000 | 0.036 |
| 90.3 | Eu | 0.0541 -0.3206 0.0000; 0.3206 0.0541 0.0000 | 1.458 | 1.458 | 0.000 | 0.000 | 0.000 | 0.000 | 0.972 |
| 106.6 | Eu | 0.0911 0.0637 0.0000; -0.0637 0.0911 0.0000 | 0.122 | 0.122 | 0.000 | 0.000 | 0.000 | 0.000 | 0.082 |
| 123.8 | A2u | 0.0000 0.0000 -0.7637 | 0.000 | 0.000 | 4.282 | 0.000 | 0.000 | 0.000 | 1.427 |
| 195.9 | Eu | -0.0445 -0.0369 0.0000; 0.0369 -0.0445 0.0000 | 0.010 | 0.010 | 0.000 | 0.000 | 0.000 | 0.000 | 0.007 |
| 200.5 | Eu | 0.1855 -0.4538 0.0000; -0.4538 -0.1855 0.0000 | 0.673 | 0.673 | 0.000 | 0.000 | 0.000 | 0.000 | 0.449 |
| 233.6 | A2u | 0.0000 0.0000 -0.8362 | 0.000 | 0.000 | 1.443 | 0.000 | 0.000 | 0.000 | 0.481 |
| 273.3 | A2u | 0.0000 0.0000 0.6577 | 0.000 | 0.000 | 0.652 | 0.000 | 0.000 | 0.000 | 0.217 |
| 280.1 | Eu | -0.0280 -0.0508 0.0000; -0.0508 0.0280 0.0000 | 0.005 | 0.005 | 0.000 | 0.000 | 0.000 | 0.000 | 0.003 |
| 281.6 | Eu | 0.0978 -0.0196 0.0000; -0.0196 -0.0978 0.0000 | 0.014 | 0.014 | 0.000 | 0.000 | 0.000 | 0.000 | 0.009 |
| 344.6 | Eu | -0.2448 0.2494 0.0000; -0.2494 -0.2448 0.0000 | 0.116 | 0.116 | 0.000 | 0.000 | 0.000 | 0.000 | 0.077 |
| 351.1 | Eu | -0.0026 -0.0005 0.0000; 0.0005 -0.0026 0.0000 | 0.000 | 0.000 | 0.000 | 0.000 | 0.000 | 0.000 | 0.000 |
| 355.5 | A2u | 0.0000 0.0000 0.3348 | 0.000 | 0.000 | 0.100 | 0.000 | 0.000 | 0.000 | 0.033 |
| 366.8 | A2u | 0.0000 0.0000 -0.0942 | 0.000 | 0.000 | 0.007 | 0.000 | 0.000 | 0.000 | 0.002 |
| 370.6 | Eu | 0.0354 0.0068 0.0000; -0.0068 0.0354 0.0000 | 0.001 | 0.001 | 0.000 | 0.000 | 0.000 | 0.000 | 0.001 |
| 372.1 | Eu | 0.0192 -0.2686 0.0000; -0.2686 -0.0192 0.0000 | 0.059 | 0.059 | 0.000 | 0.000 | 0.000 | 0.000 | 0.039 |
| 459.8 | Eu | 0.6197 -0.3543 0.0000; 0.3543 0.6197 0.0000 | 0.271 | 0.271 | 0.000 | 0.000 | 0.000 | 0.000 | 0.181 |
| 461.5 | Eu | 0.1174 -0.2740 0.0000; 0.2740 0.1174 0.0000 | 0.047 | 0.047 | 0.000 | 0.000 | 0.000 | 0.000 | 0.031 |
| 474.1 | A2u | 0.0000 0.0000 -0.7742 | 0.000 | 0.000 | 0.300 | 0.000 | 0.000 | 0.000 | 0.100 |
| 497.6 | Eu | -2.8680 1.4374 0.0000; 1.4374 2.8680 0.0000 | 4.679 | 4.679 | 0.000 | 0.000 | 0.000 | 0.000 | 3.119 |
| 509.1 | Eu | 0.0420 0.2573 0.0000; 0.2573 -0.0420 0.0000 | 0.030 | 0.030 | 0.000 | 0.000 | 0.000 | 0.000 | 0.020 |
| 515.3 | Eu | 0.5009 0.0623 0.0000; -0.0623 0.5009 0.0000 | 0.108 | 0.108 | 0.000 | 0.000 | 0.000 | 0.000 | 0.072 |
| 526.6 | Eu | -0.1541 1.0843 0.0000; -1.0843 -0.1541 0.0000 | 0.487 | 0.487 | 0.000 | 0.000 | 0.000 | 0.000 | 0.325 |
| 536.8 | A2u | 0.0000 0.0000 -1.2136 | 0.000 | 0.000 | 0.575 | 0.000 | 0.000 | 0.000 | 0.192 |
| 567.7 | A2u | 0.0000 0.0000 1.6793 | 0.000 | 0.000 | 0.985 | 0.000 | 0.000 | 0.000 | 0.328 |
| 571.3 | Eu | 0.4410 0.9939 0.0000; -0.9939 0.4410 0.0000 | 0.408 | 0.408 | 0.000 | 0.000 | 0.000 | 0.000 | 0.272 |
| 582.7 | A2u | 0.0000 0.0000 -1.4558 | 0.000 | 0.000 | 0.703 | 0.000 | 0.000 | 0.000 | 0.234 |
| 591.1 | Eu | 0.1358 -0.5854 0.0000; 0.5854 0.1358 0.0000 | 0.116 | 0.116 | 0.000 | 0.000 | 0.000 | 0.000 | 0.078 |

With ε∞, the static permittivity is:

```
16.197   0.000   0.000
 0.000  16.197   0.000
 0.000   0.000  15.664
```

Its principal values are 15.66, 16.20 and 16.20, with a mean of 16.02, of which the lattice gives 55%. It is the value at fixed cell shape, harmonic and at 0 K.

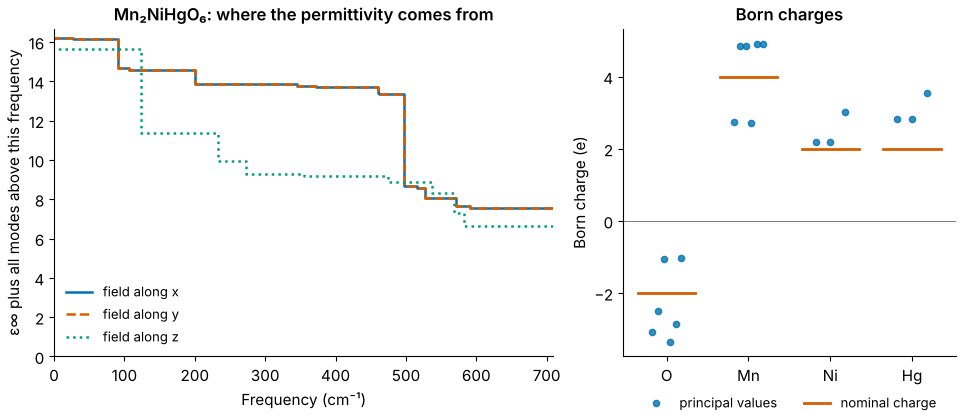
Left: the diagonal entries of the permittivity of polymorph S2 of Mn2NiHgO6, as ε∞ plus what each real polar mode adds, summed from the highest mode down, so that they reach the static values at zero frequency. Right: the three principal values of the Born charge of each site, by element.

## Longitudinal modes

A long longitudinal wave of polarisation carries its own field, which stiffens it. For a wave along the unit vector q, the dynamical matrix gains 4π(e²/4πε₀) (q·p)(q·p)′/(V q·ε∞·q) between any two polar modes. The table has the polar modes' frequencies in cm⁻¹, in order, without that field and for waves along each axis. A row needn't be one mode throughout, since the field mixes them.

| No field | q along x | q along y | q along z |
| --- | --- | --- | --- |
| 27.3 | 27.3 | 27.3 | 27.3 |
| 27.3 | 27.4 | 27.4 | 27.3 |
| 90.3 | 90.3 | 90.3 | 90.3 |
| 90.3 | 94.5 | 94.5 | 90.3 |
| 106.6 | 106.6 | 106.6 | 106.6 |
| 106.6 | 107.2 | 107.2 | 106.6 |
| 123.8 | 123.8 | 123.8 | 143.2 |
| 195.9 | 195.9 | 195.9 | 195.9 |
| 195.9 | 195.9 | 195.9 | 195.9 |
| 200.5 | 200.5 | 200.5 | 200.5 |
| 200.5 | 205.0 | 205.0 | 200.5 |
| 233.6 | 233.6 | 233.6 | 247.1 |
| 273.3 | 273.3 | 273.3 | 280.1 |
| 280.1 | 280.1 | 280.1 | 280.1 |
| 280.1 | 280.2 | 280.2 | 281.6 |
| 281.6 | 281.6 | 281.6 | 281.6 |
| 281.6 | 281.8 | 281.8 | 286.5 |
| 344.6 | 344.6 | 344.6 | 344.6 |
| 344.6 | 345.6 | 345.6 | 344.6 |
| 351.1 | 351.1 | 351.1 | 351.1 |
| 351.1 | 351.1 | 351.1 | 351.1 |
| 355.5 | 355.5 | 355.5 | 357.6 |
| 366.8 | 366.8 | 366.8 | 367.0 |
| 370.6 | 370.6 | 370.6 | 370.6 |
| 370.6 | 370.7 | 370.7 | 370.6 |
| 372.1 | 372.1 | 372.1 | 372.1 |
| 372.1 | 372.6 | 372.6 | 372.1 |
| 459.8 | 459.8 | 459.8 | 459.8 |
| 459.8 | 460.8 | 460.8 | 459.8 |
| 461.5 | 461.5 | 461.5 | 461.5 |
| 461.5 | 462.1 | 462.1 | 461.5 |
| 474.1 | 474.1 | 474.1 | 479.3 |
| 497.6 | 497.6 | 497.6 | 497.6 |
| 497.6 | 509.0 | 509.0 | 497.6 |
| 509.1 | 509.1 | 509.1 | 509.1 |
| 509.1 | 514.7 | 514.7 | 509.1 |
| 515.3 | 515.3 | 515.3 | 515.3 |
| 515.3 | 523.3 | 523.3 | 515.3 |
| 526.6 | 526.6 | 526.6 | 526.6 |
| 526.6 | 536.8 | 536.8 | 526.6 |
| 536.8 | 562.4 | 562.4 | 543.7 |
| 567.7 | 567.7 | 567.7 | 571.3 |
| 571.3 | 571.3 | 571.3 | 571.3 |
| 571.3 | 582.7 | 582.7 | 576.1 |
| 582.7 | 588.7 | 588.7 | 591.1 |
| 591.1 | 591.1 | 591.1 | 591.1 |
| 591.1 | 690.1 | 690.1 | 668.9 |

The Lyddane–Sachs–Teller relation checks the bookkeeping: the product of the squared frequencies with the field, over that without it, has to equal ε(0)/ε∞ along q. Along x the product is 2.148, and 16.197/7.539 = 2.148. Along y the product is 2.148, and 16.197/7.539 = 2.148. Along z the product is 2.368, and 15.664/6.616 = 2.368.

Over all directions the highest polar vibration reaches 690 cm⁻¹, against 591 without the field.

## Error bars

The response was calculated again on the same structure on a mesh of 5×5×1, to see how much rests on the k-points. That run printed:

```
  ε∞ (high-frequency dielectric tensor):
        7.533431     0.000000     0.000000
        0.000000     7.519928     0.011513
        0.000000     0.011513     6.583904
  Born effective charges Z* (e; rows j = field, columns β = displacement):
    site 0:
        -2.71290    0.52237    0.24116
         0.58616   -1.96118    0.75993
         0.01276    0.76654   -1.95604
    site 1:
        -1.66856   -0.01650    0.77833
        -0.08103   -3.00505   -0.17075
         0.67019   -0.37210   -1.95595
    site 2:
        -2.71290   -0.52237   -0.24116
        -0.58616   -1.96118    0.75993
        -0.01276    0.76654   -1.95604
    site 3:
        -1.66856    0.01650   -0.77833
         0.08103   -3.00505   -0.17075
        -0.67019   -0.37210   -1.95595
    site 4:
        -2.71290    0.52237    0.24116
         0.58616   -1.96118    0.75993
         0.01276    0.76654   -1.95604
    site 5:
        -2.62894    0.63493   -0.53728
         0.57071   -2.04476   -0.58872
        -0.65703   -0.39381   -1.95550
    site 6:
        -1.84584   -0.07840    1.12674
        -0.09838   -3.31128   -0.10857
         0.68452   -0.27542   -2.05560
    site 7:
        -1.84584    0.07840   -1.12674
         0.09838   -3.31128   -0.10857
        -0.68452   -0.27542   -2.05560
    site 8:
        -2.86831   -0.68881    0.65729
        -0.66882   -2.28860   -0.92148
         0.58067   -0.45522   -2.05574
    site 9:
        -3.02144   -0.58032   -0.46929
        -0.60070   -2.13603    1.03031
        -0.10366    0.73094   -2.05595
    site 10:
        -2.86831    0.68881   -0.65729
         0.66882   -2.28860   -0.92148
        -0.58067   -0.45522   -2.05574
    site 11:
        -3.02144    0.58032    0.46929
         0.60070   -2.13603    1.03031
         0.10366    0.73094   -2.05595
    site 12:
        -1.66856   -0.01650    0.77833
        -0.08103   -3.00505   -0.17075
         0.67019   -0.37210   -1.95595
    site 13:
        -2.62894   -0.63493    0.53728
        -0.57071   -2.04476   -0.58872
         0.65703   -0.39381   -1.95550
    site 14:
        -1.66856    0.01650   -0.77833
         0.08103   -3.00505   -0.17075
        -0.67019   -0.37210   -1.95595
    site 15:
        -2.71290   -0.52237   -0.24116
        -0.58616   -1.96118    0.75993
        -0.01276    0.76654   -1.95604
    site 16:
        -2.62894    0.63493   -0.53728
         0.57071   -2.04476   -0.58872
        -0.65703   -0.39381   -1.95550
    site 17:
        -2.62894   -0.63493    0.53728
        -0.57071   -2.04476   -0.58872
         0.65703   -0.39381   -1.95550
    site 18:
        -1.84584    0.07840   -1.12674
         0.09838   -3.31128   -0.10857
        -0.68452   -0.27542   -2.05560
    site 19:
        -1.84584   -0.07840    1.12674
        -0.09838   -3.31128   -0.10857
         0.68452   -0.27542   -2.05560
    site 20:
        -3.02144   -0.58032   -0.46929
        -0.60070   -2.13603    1.03031
        -0.10366    0.73094   -2.05595
    site 21:
        -2.86831   -0.68881    0.65729
        -0.66882   -2.28860   -0.92148
         0.58067   -0.45522   -2.05574
    site 22:
        -3.02144    0.58032    0.46929
         0.60070   -2.13603    1.03031
         0.10366    0.73094   -2.05595
    site 23:
        -2.86831    0.68881   -0.65729
         0.66882   -2.28860   -0.92148
        -0.58067   -0.45522   -2.05574
    site 24:
         4.83916   -0.61708    0.00000
         0.61636    4.83943   -0.00049
         0.00058   -0.00019    2.75604
    site 25:
         4.83916    0.61708   -0.00000
        -0.61636    4.83943   -0.00049
        -0.00058   -0.00019    2.75604
    site 26:
         4.91754   -0.18845   -0.00006
         0.18859    4.91810   -0.00040
        -0.00032   -0.00047    2.72840
    site 27:
         4.91754    0.18845    0.00006
        -0.18859    4.91810   -0.00040
         0.00032   -0.00047    2.72840
    site 28:
         4.83916    0.61708   -0.00000
        -0.61636    4.83943   -0.00049
        -0.00058   -0.00019    2.75604
    site 29:
         4.83916   -0.61708    0.00000
         0.61636    4.83943   -0.00049
         0.00058   -0.00019    2.75604
    site 30:
         4.91754    0.18845    0.00006
        -0.18859    4.91810   -0.00040
         0.00032   -0.00047    2.72840
    site 31:
         4.91754   -0.18845   -0.00006
         0.18859    4.91810   -0.00040
        -0.00032   -0.00047    2.72840
    site 32:
         2.17646    0.25690   -0.00008
        -0.25689    2.17647    0.00007
        -0.00007   -0.00011    3.00840
    site 33:
         2.17646   -0.25690    0.00008
         0.25689    2.17647    0.00007
         0.00007   -0.00011    3.00840
    site 34:
         2.17646   -0.25690    0.00008
         0.25689    2.17647    0.00007
         0.00007   -0.00011    3.00840
    site 35:
         2.17646    0.25690   -0.00008
        -0.25689    2.17647    0.00007
        -0.00007   -0.00011    3.00840
    site 36:
         2.81282   -0.07726    0.00002
         0.07709    2.81290    0.00010
         0.00016   -0.00016    3.54194
    site 37:
         2.81282    0.07726   -0.00002
        -0.07709    2.81290    0.00010
        -0.00016   -0.00016    3.54194
    site 38:
         2.81282    0.07726   -0.00002
        -0.07709    2.81290    0.00010
        -0.00016   -0.00016    3.54194
    site 39:
         2.81282   -0.07726    0.00002
         0.07709    2.81290    0.00010
         0.00016   -0.00016    3.54194
  Z* charge neutrality: 5.280e-5 e pre-enforcement
```

Its mean ε∞ is 7.2124, and its Born charges differ from the first run's by at most 0.001 e. Our DFT code warns that this run's mesh is coarse for a field.

The mean of ε∞ is 7.23 ± 0.02. Worked out again, it changes by 0.019 with the field's response from the other k-mesh.

The mean static permittivity is 16.02 ± 0.03. Worked out again, it changes by 0.014 with every frequency raised by 0.02%, as the tests moved the first frozen mode, with its noise added in quadrature; by 0.018 with the field's response from the other k-mesh. In quadrature those give 0.023.

The error bars are numerical, and rounded up. They leave out the functional's own error, which is usually the larger, and all effects of temperature.




```
Our DFT code, HSE06 with spin, ε∞ and the Born charges: 40 atoms (R-3c at rest), 5×5×1 k-points, 500 eV, 6.6 min on one NVIDIA H100 GPU
Our DFT code, HSE06 with spin, ε∞ and the Born charges on the finer mesh: 40 atoms (R-3c at rest), 6×6×2 k-points, 500 eV, 21.6 min on one NVIDIA H100 GPU
```

## Limits

The static value is harmonic, at 0 K and fixed cell shape, and leaves out any conduction by ions or electrons.

Further known sources of error: an incomplete relaxation.
